# The statistical mechanics of MoXeO3

The nominal charges in MoXeO3 are Mo +4, Xe +2 and O -2. This works out the orderings within each of its polymorphs, which polymorph is lowest at each temperature, and whether it would split into other compounds. These energies come from a learned interatomic potential, not from DFT, and are for static structures at zero pressure. Heights are in meV per atom above the lowest state that the search found. A structure is given by its space group, its conventional cell in Å and degrees, and one atom of each site, with its Wyckoff position and fractional coordinates. Wave vectors and meshes refer to the primitive cell that was calculated, which isn't always the one printed. An atom's neighbours are those within 1.2 times the distance of its nearest, with each distance scaled by the two atoms' covalent radii, and any within the sum of those radii.

## Exchanges

The energy in eV to exchange two atoms and relax, from the cheapest to the dearest exchange tried:
In S1, in a cell of 60 atoms: Mo with Xe, 2.93 to 13.68.
In S2, in a cell of 40 atoms: Mo with Xe, 2.11 to 13.36.
In S3, in a cell of 40 atoms: Mo with Xe, 7.09 to 12.43.
In S4, in a cell of 60 atoms: Mo with Xe, 3.30 to 14.92.
In S5, in a cell of 40 atoms: Mo with Xe, 2.09 to 17.33.
In S6, in a cell of 60 atoms: Mo with Xe, 7.84 to 14.15.
In S7, in a cell of 60 atoms: Mo with Xe, 6.96 to 13.31.
In S8, in a cell of 60 atoms: Mo with Xe, 2.72 to 14.94.
In S9, in a cell of 40 atoms: Mo with Xe, 1.99 to 17.36.
In S10, in a cell of 40 atoms: Mo with Xe, 2.38 to 13.70.
In S11, in a cell of 40 atoms: Mo with Xe, 2.57 to 13.90.
In S12, in a cell of 40 atoms: Mo with Xe, 2.10 to 12.96.

## Competing phases

34 phases of these elements were relaxed in the same potential. They are known or predicted structures, some with an element swapped. The lowest mixture of them with the composition MoXeO3, by shares of the atoms, with formation energies in eV per atom:
0.8000 of MoO3 (P21/c), -1.9088
0.2000 of Xe (Fm-3m), -0.0001
The mixture's formation energy is -1.5271 and that of the lowest state of MoXeO3 is -1.5079 eV per atom, so the crystal lies 19.2 meV/atom above the mixture at 0 K, without zero-point energy. At 0 K in this potential, MoXeO3 is unstable against decomposition into MoO3 and Xe. A competing phase that the list lacks would raise that height.

Other phases, with the space group that each started in, its formation energy in eV per atom and its height in meV per atom above that mixture's plane, which isn't unique, as the mixture has fewer phases than elements:
Mo17O47 (Pba2) -1.929, 0
MoO3 (P21/c) -1.909, 0
Xe (P63/mmc) 0.000, 0
MoO3 (Pnma) -1.909, 0
Mo8O23 (P2/c) -1.918, +1
Mo9O26 (C2/c) -1.916, +1
Mo9O26 (P2/c) -1.916, +2
Mo5O14 (P21/c) -1.916, +9
Mo4O11 (P21/c) -1.920, +10
Mo9O25 (P2/c) -1.917, +10
MoO3 (Cmcm) -1.897, +12
Mo4O11 (Pna21) -1.917, +13
Mo4O11 (Pnma) -1.916, +13
Mo17O47 (P1) -1.914, +15
MoO2 (P21/c) -1.990, +24
Mo3O8 (Cmmm) -1.874, +64
Mo3O8 (Cmmm) -1.869, +68
Mo2O5 (Pmmn) -1.885, +69
Mo3O8 (P2/c) -1.841, +96
MoO2 (P42/mnm) -1.911, +103
Mo6O11 (P-1) -1.893, +146
Mo2O3 (R-3c) -1.782, +316
O2 (C2/m) 0.000, +1593
O2 (C2/m) 0.000, +1594
O2 (P41212) 0.001, +1594
Mo (Im-3m) 0.000, +2855
Mo (Fm-3m) 0.476, +3331
Mo (P2/c) 0.551, +3406

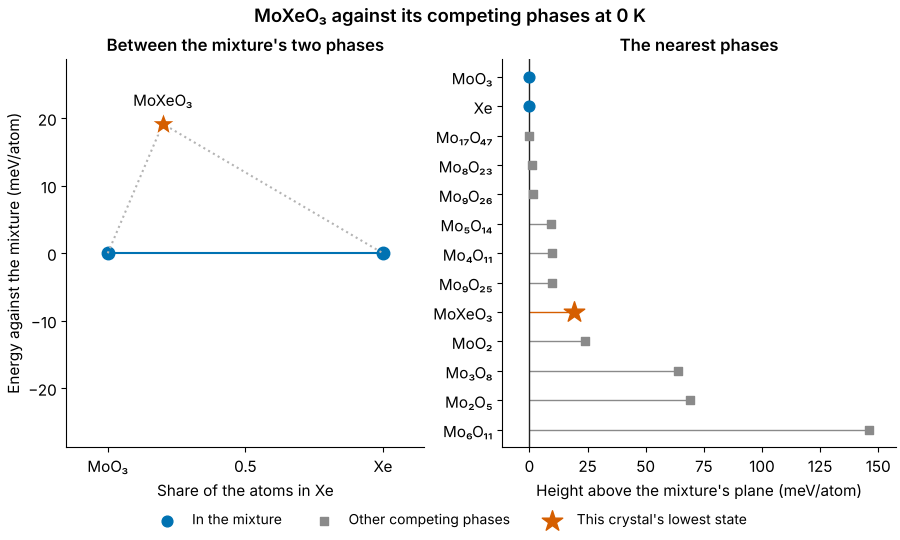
At 0 K the lowest state of MoXeO3 lies 19.2 meV/atom above the lowest mixture of the competing phases that were tried, which by shares of the atoms is 80% MoO3 and 20% Xe. On the right, the lowest form of each nearby phase is set against a plane through the mixture's energies. With fewer phases than elements that plane isn't unique, so the other phases' heights depend on its choice.

## The polymorphs against temperature

A polymorph is one ordered structure, or one framework with all its orderings, and states of nearly the same structure count as one. Its free energy is its static energy, with the free energy of its own orderings if it has any, plus harmonic vibrations, which for a framework are interpolated between those of up to three orderings. The symmetry copies of a framework's lowest ordering don't count as entropy in it. Polymorphs don't mix: at each temperature the crystal takes the one of lowest free energy. The harmonic estimate flatters floppy frameworks, above all when hot, and knows nothing of melting. Orderings are worked out for only a few frameworks at most, so any other polymorph has no entropy of mixing, and its free energy is an upper bound.

The polymorphs in order of free energy at 300 K, with the space group (at a tolerance of its own, so it can differ from the other tables') and the volume in Å³/atom of the lowest state, and the energy in meV per atom above the products: static, and then the free energy at 100, 300, 600 and 900 K:
S112, P1, 25.64: +25.2; +21.8, +43.1, +91.5, +139.4 (soft modes, so its free energy is rough)
S51, P-1, 24.32: +22.9; +20.4, +43.7, +95.0, +145.6 (soft modes, so its free energy is rough)
S138, P1, 25.59: +26.4; +23.1, +44.7, +93.5, +141.8 (soft modes, so its free energy is rough)
S69, P1, 24.61: +23.7; +21.4, +44.8, +96.4, +147.5 (soft modes, so its free energy is rough)
S90, P1, 24.81: +24.5; +22.0, +44.8, +95.6, +145.8 (soft modes, so its free energy is rough)
S63, P1, 24.23: +23.4; +21.2, +44.9, +96.8, +148.2 (soft modes, so its free energy is rough)
S86, P1, 25.01: +24.4; +22.1, +45.4, +96.8, +147.7 (soft modes, so its free energy is rough)
S59, P-1, 24.33: +23.4; +21.4, +45.4, +97.9, +149.9 (soft modes, so its free energy is rough)
S111, P1, 25.52: +25.1; +22.6, +45.5, +96.2, +146.4 (soft modes, so its free energy is rough)
S2, P-1, 22.40: +19.8; +19.1, +45.5, +101.7, +157.4
S109, P1, 25.51: +25.1; +22.6, +45.6, +96.4, +146.7 (soft modes, so its free energy is rough)
S58, P-1, 24.26: +23.4; +21.4, +45.7, +98.5, +150.8 (soft modes, so its free energy is rough)
S85, P1, 24.37: +24.4; +22.2, +46.0, +98.2, +149.8 (soft modes, so its free energy is rough)
S5, P1, 22.49: +20.5; +19.7, +46.2, +102.3, +158.0
S123, P1, 24.74: +25.8; +23.3, +46.3, +97.3, +147.8 (soft modes, so its free energy is rough)
S9, P1, 22.37: +20.8; +20.0, +46.5, +102.8, +158.5
S12, P-1, 22.51: +21.1; +20.3, +46.9, +103.1, +158.7
S16, P1, 22.40: +21.3; +20.4, +46.9, +102.9, +158.5
S10, P1, 22.38: +20.9; +20.2, +47.1, +103.7, +159.9
S1, P21/m, 21.72: +19.2; +19.1, +47.1, +105.5, +163.4
S8, P1, 22.30: +20.8; +20.4, +47.4, +104.4, +160.9
S177, P1, 26.44: +28.2; +25.2, +47.5, +97.2, +146.4 (soft modes, so its free energy is rough)
S6, P-1, 21.70: +20.6; +20.3, +48.1, +106.2, +163.8
S4, Cm, 21.73: +20.2; +20.2, +48.2, +106.6, +164.6
S204, P1, 27.95: +30.2; +26.8, +48.2, +96.7, +144.7 (soft modes, so its free energy is rough)
S7, Pc, 21.69: +20.6; +20.4, +48.3, +106.4, +164.1
S227, P21/c, 22.15: +33.0; +31.0, +56.2, +110.1, +163.5
S206, P1, 21.01: +30.2; +30.1, +58.5, +117.7, +176.4

Would MoXeO3 split into other compounds? At each temperature in K, its lowest polymorph, that polymorph's free energy in meV per atom above the products', so that it splits where this is positive, and the reaction:
0 (static): S1, +19.2; MoXeO3 → MoO3 + Xe
100: S2, +19.1; MoXeO3 → MoO3 + Xe
200: S51, +26.2; MoXeO3 → MoO3 + Xe (gas)
300: S112, +43.1; MoXeO3 → MoO3 + Xe (gas)
450: S112, +67.3; MoXeO3 → MoO3 + Xe (gas)
600: S112, +91.5; MoXeO3 → Xe (gas) + MoO3
750: S112, +115.6; MoXeO3 → Xe (gas) + MoO3
900: S112, +139.4; MoXeO3 → Xe (gas) + MoO3

In this potential, at 100 K MoXeO3 is unstable, and would split into MoO3 and Xe; at 200, 300, 450, 600, 750 and 900 K it is unstable, and would split into MoO3 and Xe gas. The products are the lowest mixture of the competing phases at each temperature, as ordered harmonic solids or ideal gases at 1 bar. There are no liquids, so a temperature at which a gas appears is rough. They form no solid solutions, which flatters a hot crystal. Nothing here says how fast it would split.

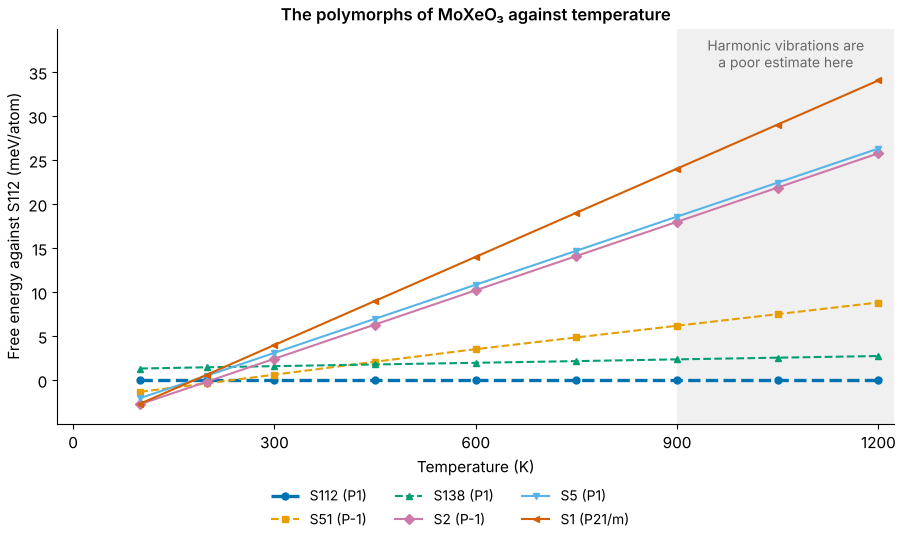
The free energies of the 6 polymorphs that come nearest to the lowest at some temperature up to 900 K, each with harmonic vibrations and any orderings of its own. The lowest is S2 at 100 K, S51 at 200 K and S112 from 300 to 900 K. The next is S51 at 300 K, 0.6 meV/atom higher, and S138 at 900 K, 2.4 meV/atom higher. Dashed lines are rough: S112, S51 and S138 owe much to soft modes, where the harmonic estimate is poor.

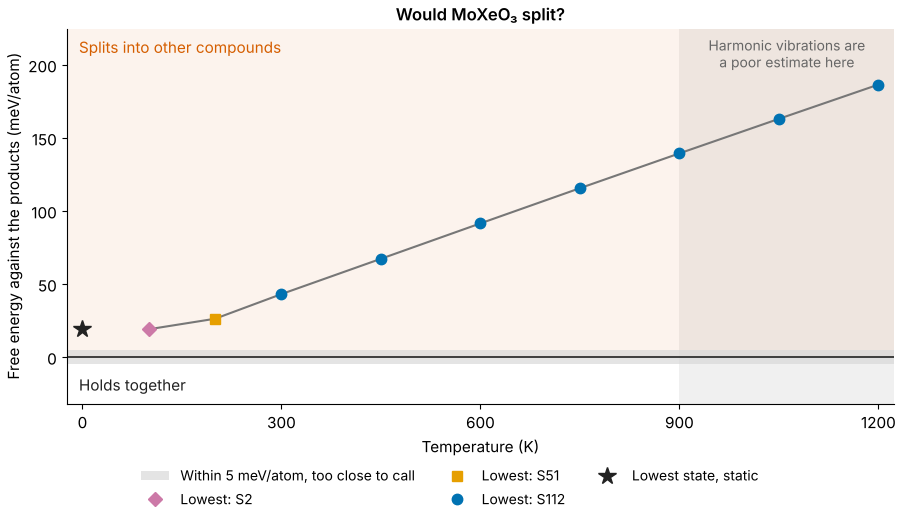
The free energy of the lowest polymorph against the lowest products at each temperature, in the learned potential with harmonic vibrations on both sides. It lies at +43.1 meV/atom at 300 K and +139.4 at 900 K. S112 and S51 owe much to soft modes, where the harmonic estimate is poor. The products are MoO3 and Xe gas at 300 K, and the same at 900 K. They form no solid solutions, and nothing is allowed to melt.
